# The electronic properties of each polymorph of HfMo3F22

The nominal charges in HfMo3F22 are Hf +4, Mo +6 and F -1. A search with a learned interatomic potential found its low states, of which a few were chosen to stand for the rest. The states were relaxed in DFT (VASP 6.6.1, r²SCAN+rVV10, PAW, a cutoff of 600 eV, no spin-orbit coupling and no U), keeping their symmetry. They were picked by the potential's energies, as the lowest states of the close polymorphs and of some unlike ones, with samples of the orderings, so some low states are left out. The relaxations used a coarser k-mesh than the final energies and bands. A structure is given by its space group, its conventional cell in Å and degrees, and one atom of each site, with its Wyckoff position and fractional coordinates. Wave vectors and meshes refer to the primitive cell that was calculated, which isn't always the one printed. An atom's neighbours are those within 1.2 times the distance of its nearest, with each distance scaled by the two atoms' covalent radii, and any within the sum of those radii.

The states, with their space group (at a looser tolerance than in the listed structures), their energy in meV per atom above the lowest in DFT and in the learned potential, their volume in Å³/atom, and their r²SCAN+rVV10 gap in eV:
S1 (an ordered state), P-1: 0.0, 0.0, 13.54, 4.15 (8.23 in the hybrid)
S2 (an ordered state), P-1: +0.2, +0.1, 13.55, 4.15 (8.24 in the hybrid)
S3 (an ordered state), C2/c: +0.2, +0.2, 13.54, 4.13 (8.22 in the hybrid)
F1-1 (one ordering of polymorph F1), P1: +2.4, +2.0, 13.65, 4.09 (8.18 in the hybrid)
S15 (an ordered state), P-1: +3.2, +2.6, 13.64, 4.15 (8.24 in the hybrid)
S5 (an ordered state), P1: +3.4, +1.8, 13.95, 4.29 (8.39 in the hybrid)
S14 (an ordered state), P-1: +3.5, +2.6, 13.72, 3.55 (7.63 in the hybrid)
S16 (an ordered state), P-1: +4.2, +2.8, 13.82, 4.19 (8.27 in the hybrid)
S45 (an ordered state), P1: +6.2, +4.6, 13.99, 4.18 (8.27 in the hybrid)
S64 (an ordered state), P1: +7.1, +5.0, 14.17, 4.19 (8.28 in the hybrid)
S65 (an ordered state), P1: +7.2, +5.1, 14.14, 4.15 (8.23 in the hybrid)
S254 (an ordered state), P1: +11.6, +8.4, 14.54, 4.15 (8.21 in the hybrid)
S231 (an ordered state), P1: +11.6, +8.1, 14.78, 4.20 (8.28 in the hybrid)
S291 (an ordered state), P-1: +12.6, +8.8, 14.56, 3.08 (7.16 in the hybrid)
S290 (an ordered state), P-1: +12.9, +8.8, 14.70, 4.25 (8.34 in the hybrid)
F1-SQS (a special quasirandom structure of polymorph F1), P1: +48.0, +109.7, 14.65, 3.08 (7.10 in the hybrid), not fully relaxed
The hybrid's share of exact exchange is 1/ε∞. For S15, S231, S291, F1-SQS, S2, S290, S65, S3, S64, S45, S254, S5, F1-1, S14 and S16 it was taken from another low structure's ε∞. Any other ordering takes its framework's.

The polymorphs in DFT, with the static energy of the lowest state calculated for each, in meV per atom above the lowest of all and then against the competing mixture:
S1: 0.0, +42.4
S2: +0.2, +42.6
S3: +0.2, +42.6
F1: +2.4, +44.8
S15: +3.2, +45.7
S5: +3.4, +45.9
S14: +3.5, +45.9
S16: +4.2, +46.6
S45: +6.2, +48.6
S64: +7.1, +49.5
S65: +7.2, +49.6
S254: +11.6, +54.0
S231: +11.6, +54.0
S291: +12.6, +55.0
S290: +12.9, +55.3
In static DFT HfMo3F22 lies 42.4 meV/atom above MoF6 and HfF4, which are DFT's lowest mixture of the solids that the potential put in a mixture at any temperature. With the potential's free energies shifted by DFT, the lowest polymorph with DFT and its free energy above the products in meV per atom are S2 at +40.0 at 100 K, S2 at +35.1 at 300 K, S2 at +58.1 at 450 K, S2 at +81.9 at 600 K and S2 at +127.2 at 900 K. On that basis, at 100 and 300 K HfMo3F22 is unstable, and would split into HfF4 and MoF6; at 450, 600 and 900 K it is unstable, and would split into HfF4 and MoF6 gas.

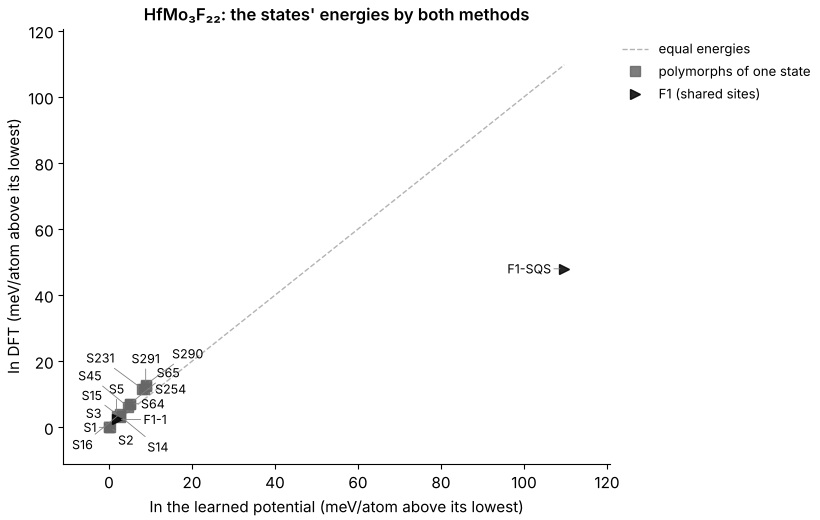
The static energies of the 16 states calculated in r²SCAN+rVV10 against the learned potential's, by polymorph. Both put S1 lowest. After a common shift the two differ by 15.4 meV/atom, as a root mean square.

## Each polymorph's properties

The polymorphs' properties are for static structures, with no thermal expansion and no shift of the gap by vibrations.

Polymorph S1, which is taken as one ordered structure:
volume: 13.54 Å³/atom
r²SCAN+rVV10 gap: 4.149 eV
r²SCAN+rVV10 direct gap: 4.158 eV
gap in the hybrid: 8.228 eV
mean inverse hole mass: 0.04 per electron mass
mean inverse electron mass: 0.06 per electron mass
framework's ε∞: 2.39

Polymorph S2, which is taken as one ordered structure:
volume: 13.55 Å³/atom
r²SCAN+rVV10 gap: 4.150 eV
r²SCAN+rVV10 direct gap: 4.159 eV
gap in the hybrid: 8.238 eV
mean inverse hole mass: 0.02 per electron mass
mean inverse electron mass: 0.07 per electron mass

Polymorph S3, which is taken as one ordered structure:
volume: 13.54 Å³/atom
r²SCAN+rVV10 gap: 4.132 eV
r²SCAN+rVV10 direct gap: 4.139 eV
gap in the hybrid: 8.223 eV
mean inverse hole mass: 0.08 per electron mass
mean inverse electron mass: 0.09 per electron mass

Polymorph F1, from its one ordering with a weight in DFT, F1-1:
volume: 13.65 Å³/atom
r²SCAN+rVV10 gap: 4.095 eV
r²SCAN+rVV10 direct gap: 4.097 eV
gap in the hybrid: 8.176 eV
mean inverse hole mass: 0.01 per electron mass
mean inverse electron mass: 0.09 per electron mass

Polymorph S15, which is taken as one ordered structure:
volume: 13.64 Å³/atom
r²SCAN+rVV10 gap: 4.146 eV
r²SCAN+rVV10 direct gap: 4.153 eV
gap in the hybrid: 8.238 eV
mean inverse hole mass: 0.03 per electron mass
mean inverse electron mass: 0.07 per electron mass

Polymorph S5, which is taken as one ordered structure:
volume: 13.95 Å³/atom
r²SCAN+rVV10 gap: 4.287 eV
r²SCAN+rVV10 direct gap: 4.288 eV
gap in the hybrid: 8.386 eV
mean inverse hole mass: 0.02 per electron mass
mean inverse electron mass: 0.08 per electron mass

Polymorph S14, which is taken as one ordered structure:
volume: 13.72 Å³/atom
r²SCAN+rVV10 gap: 3.551 eV
r²SCAN+rVV10 direct gap: 3.555 eV
gap in the hybrid: 7.635 eV
mean inverse hole mass: 0.01 per electron mass
mean inverse electron mass: 0.02 per electron mass

Polymorph S16, which is taken as one ordered structure:
volume: 13.82 Å³/atom
r²SCAN+rVV10 gap: 4.186 eV
r²SCAN+rVV10 direct gap: 4.187 eV
gap in the hybrid: 8.271 eV
mean inverse hole mass: 0.01 per electron mass
mean inverse electron mass: 0.05 per electron mass

Polymorph S45, which is taken as one ordered structure:
volume: 13.99 Å³/atom
r²SCAN+rVV10 gap: 4.175 eV
r²SCAN+rVV10 direct gap: 4.185 eV
gap in the hybrid: 8.266 eV
mean inverse hole mass: 0.01 per electron mass
mean inverse electron mass: 0.04 per electron mass

Polymorph S64, which is taken as one ordered structure:
volume: 14.17 Å³/atom
r²SCAN+rVV10 gap: 4.187 eV
r²SCAN+rVV10 direct gap: 4.195 eV
gap in the hybrid: 8.275 eV
mean inverse hole mass: 0.02 per electron mass
mean inverse electron mass: 0.08 per electron mass

Polymorph S65, which is taken as one ordered structure:
volume: 14.14 Å³/atom
r²SCAN+rVV10 gap: 4.146 eV
r²SCAN+rVV10 direct gap: 4.155 eV
gap in the hybrid: 8.233 eV
mean inverse hole mass: 0.01 per electron mass
mean inverse electron mass: 0.02 per electron mass

Polymorph S254, which is taken as one ordered structure:
volume: 14.54 Å³/atom
r²SCAN+rVV10 gap: 4.151 eV
r²SCAN+rVV10 direct gap: 4.152 eV
gap in the hybrid: 8.214 eV
mean inverse hole mass: 0.02 per electron mass
mean inverse electron mass: 0.05 per electron mass

Polymorph S231, which is taken as one ordered structure:
volume: 14.78 Å³/atom
r²SCAN+rVV10 gap: 4.199 eV
r²SCAN+rVV10 direct gap: 4.199 eV
gap in the hybrid: 8.278 eV
mean inverse hole mass: 0.01 per electron mass
mean inverse electron mass: 0.12 per electron mass

Polymorph S291, which is taken as one ordered structure:
volume: 14.56 Å³/atom
r²SCAN+rVV10 gap: 3.082 eV
r²SCAN+rVV10 direct gap: 3.082 eV
gap in the hybrid: 7.161 eV
mean inverse hole mass: 0.01 per electron mass
mean inverse electron mass: 0.02 per electron mass

Polymorph S290, which is taken as one ordered structure:
volume: 14.70 Å³/atom
r²SCAN+rVV10 gap: 4.250 eV
r²SCAN+rVV10 direct gap: 4.250 eV
gap in the hybrid: 8.344 eV
mean inverse hole mass: 0.02 per electron mass
mean inverse electron mass: 0.05 per electron mass

The mean density of states of polymorph F1 at 300 K, per eV and atom, every 0.2 eV from -8 eV, with each ordering's valence top or Fermi level at 0:
0.00 0.00 0.00 0.00 0.00 0.00 0.00 0.00 0.00 0.00 0.00 0.00 0.00 0.00 0.00 0.01 0.44 1.48 0.37 0.10 0.65 1.12 1.13 0.76 0.35 0.87 0.55 0.14 0.26 0.84 1.45 1.31 1.28 1.80 2.53 2.01 1.48 2.28 1.26 0.55 0.33 0.03 0.00 0.00 0.00 0.00 0.00 0.00 0.00 0.00 0.00 0.00 0.00 0.00 0.00 0.00 0.00 0.00 0.00 0.00 0.36 2.20 0.88 0.02 0.00 0.00 0.00 0.00 0.00 0.00 0.00 0.00 0.00 0.00 0.00 0.00 0.00 0.00 0.00 0.00 0.00 0.02 0.35 0.36 0.50 1.26 0.93 0.05 0.01 0.02 0.03 0.04 0.04 0.11 0.14 0.08 0.08 0.12 0.10 0.09 0.12 0.19 0.19 0.23 0.16 0.12 0.15 0.12 0.17 0.15 0.19

The mean density of states of polymorph F1 at 900 K, per eV and atom, every 0.2 eV from -8 eV, with each ordering's valence top or Fermi level at 0:
0.00 0.00 0.00 0.00 0.00 0.00 0.00 0.00 0.00 0.00 0.00 0.00 0.00 0.00 0.00 0.01 0.44 1.48 0.37 0.10 0.65 1.12 1.13 0.76 0.35 0.87 0.55 0.14 0.26 0.84 1.45 1.31 1.28 1.80 2.53 2.01 1.48 2.28 1.26 0.55 0.33 0.03 0.00 0.00 0.00 0.00 0.00 0.00 0.00 0.00 0.00 0.00 0.00 0.00 0.00 0.00 0.00 0.00 0.00 0.00 0.36 2.20 0.88 0.02 0.00 0.00 0.00 0.00 0.00 0.00 0.00 0.00 0.00 0.00 0.00 0.00 0.00 0.00 0.00 0.00 0.00 0.02 0.35 0.36 0.50 1.26 0.93 0.05 0.01 0.02 0.03 0.04 0.04 0.11 0.14 0.08 0.08 0.12 0.10 0.09 0.12 0.19 0.19 0.23 0.16 0.12 0.15 0.12 0.17 0.15 0.19

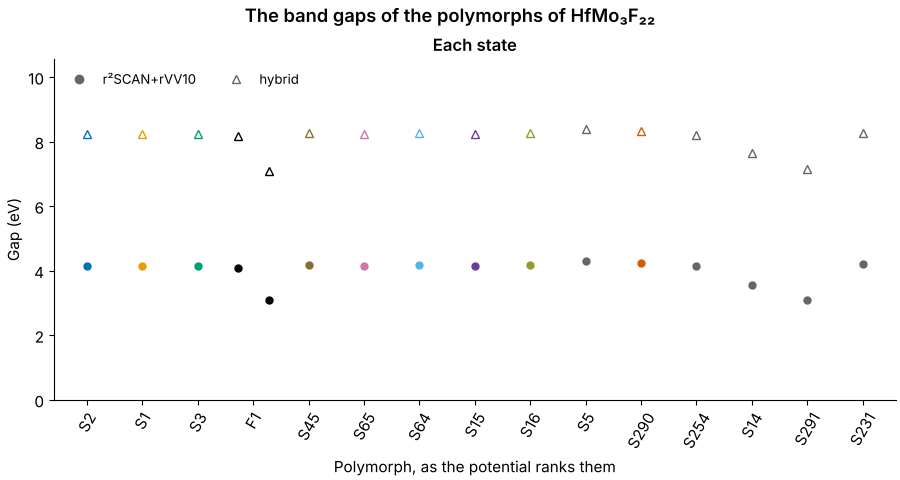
The gaps of each polymorph's states that have DFT, with the hybrid's as triangles; in r²SCAN+rVV10 S2 has 4.15 eV.

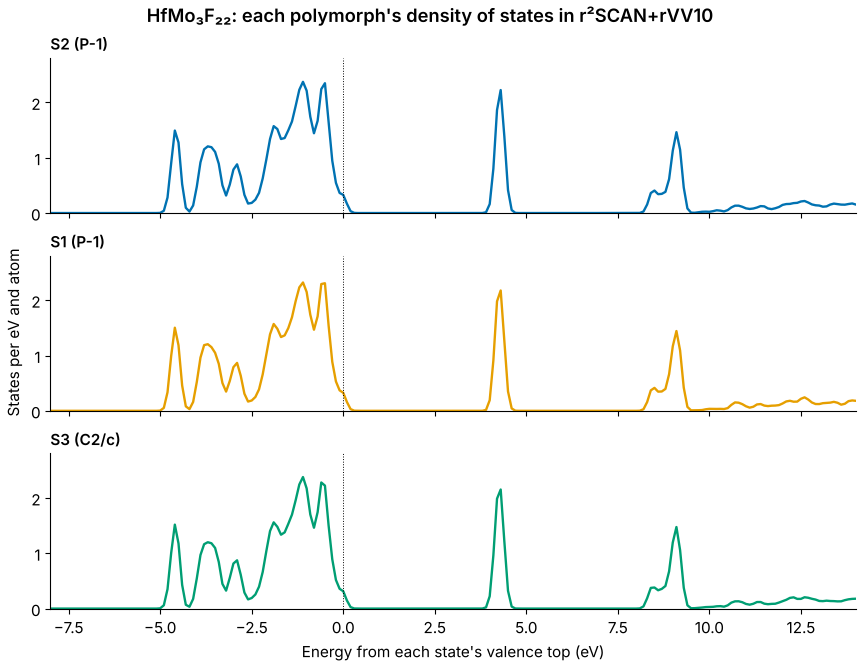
The density of states of S2, S1 and S3, the lowest 3 polymorphs in the potential at 300 K that have DFT. Each state's valence top is put at 0, and each is smeared by 0.1 eV.
